# The statistical mechanics of Yb4Pb3Se3N12

The nominal charges in Yb4Pb3Se3N12 are Yb +3, Pb +4, Se +4 and N -3. This works out the orderings within each of its polymorphs, which polymorph is lowest at each temperature, and whether it would split into other compounds. These energies come from a learned interatomic potential, not from DFT, and are for static structures at zero pressure. Heights are in meV per atom above the lowest state that the search found. A structure is given by its space group, its conventional cell in Å and degrees, and one atom of each site, with its Wyckoff position and fractional coordinates. Wave vectors and meshes refer to the primitive cell that was calculated, which isn't always the one printed. An atom's neighbours are those within 1.2 times the distance of its nearest, with each distance scaled by the two atoms' covalent radii, and any within the sum of those radii.

## Exchanges

The energy in eV to exchange two atoms and relax, from the cheapest to the dearest exchange tried:
In S1, in a cell of 44 atoms: Se with Yb, 5.08 to 7.15; Se with Pb, 2.60 to 4.52; Yb with Pb, 0.91 to 2.58.
In S2, in a cell of 44 atoms: Se with Yb, 5.06 to 7.54; Se with Pb, 2.94 to 4.01; Yb with Pb, 1.65 to 2.51.
In S3, in a cell of 44 atoms: Se with Yb, 3.87 to 7.52; Se with Pb, 2.77 to 3.97; Yb with Pb, 0.86 to 2.56.
In S4, in a cell of 44 atoms: Se with Yb, 4.88 to 7.48; Se with Pb, 2.53 to 3.96; Yb with Pb, 1.68 to 2.47.
In S5, in a cell of 44 atoms: Se with Yb, 3.92 to 6.62; Se with Pb, 2.54 to 3.98; Yb with Pb, 1.65 to 2.56.
In S6, in a cell of 44 atoms: Se with Yb, 3.87 to 7.54; Se with Pb, 0.16 to 3.93; Yb with Pb, 0.85 to 2.53.
In S14, in a cell of 44 atoms: Se with Yb, 4.29 to 7.49; Se with Pb, 2.53 to 4.01; Yb with Pb, 0.89 to 2.54.
In S17, in a cell of 44 atoms: Se with Yb, 3.92 to 7.51; Se with Pb, 2.93 to 4.54; Yb with Pb, 1.63 to 2.51.
In S21, in a cell of 44 atoms: Se with Yb, 5.12 to 7.54; Se with Pb, 2.53 to 3.96; Yb with Pb, 1.64 to 2.44.
In S25, in a cell of 44 atoms: Se with Yb, 5.02 to 7.55; Se with Pb, 2.85 to 4.01; Yb with Pb, 1.63 to 2.37.
In S26, in a cell of 44 atoms: Se with Yb, 3.93 to 7.49; Se with Pb, 2.52 to 3.97; Yb with Pb, 1.62 to 2.53.
In S32, in a cell of 44 atoms: Se with Yb, 4.25 to 7.13; Se with Pb, 2.86 to 3.96; Yb with Pb, 0.89 to 2.46.

## Framework F1

Framework F1 was taken from state S6. In its cell of 44 atoms, Se and Pb share sites, which gives 924 arrangements. With the shared sites taken as alike it has space group P1, and 1 symmetry operations map the cell on itself. Symmetry leaves 924 distinct ones, and all were relaxed. In 123 the atoms left the framework as they relaxed.

At 300 K, kT = 0.02585 eV. For F1, the 10 largest terms g exp(−ΔE/kT), with ΔE in eV for the cell of 44 atoms above its lowest ordering, and g the number of arrangements that an ordering stands for:
1 × exp(−0.0000/0.02585) = 1
1 × exp(−2.5358/0.02585) = 2.514e-43
1 × exp(−2.8412/0.02585) = 1.861e-48
1 × exp(−2.8419/0.02585) = 1.814e-48
1 × exp(−2.8438/0.02585) = 1.686e-48
1 × exp(−2.8762/0.02585) = 4.801e-49
1 × exp(−2.8786/0.02585) = 4.387e-49
1 × exp(−2.8796/0.02585) = 4.219e-49
1 × exp(−2.8799/0.02585) = 4.162e-49
1 × exp(−2.9310/0.02585) = 5.769e-50
The other 914 orderings add 0.
Z = 1, so F = −kT ln Z = 0.0000 eV for the cell, or 0.00 meV/atom. The mean ΔE is 0.0000 eV, so S = ln Z + ⟨ΔE⟩/kT = 0.000 + 0.000 = 0.000 k for the cell, against ln 924 = 6.829 k for a random arrangement.

At 900 K, kT = 0.07756 eV. For F1, the 10 largest terms g exp(−ΔE/kT), with ΔE in eV for the cell of 44 atoms above its lowest ordering, and g the number of arrangements that an ordering stands for:
1 × exp(−0.0000/0.07756) = 1
1 × exp(−2.5358/0.07756) = 6.311e-15
1 × exp(−2.8412/0.07756) = 1.23e-16
1 × exp(−2.8419/0.07756) = 1.22e-16
1 × exp(−2.8438/0.07756) = 1.19e-16
1 × exp(−2.8762/0.07756) = 7.83e-17
1 × exp(−2.8786/0.07756) = 7.599e-17
1 × exp(−2.8796/0.07756) = 7.5e-17
1 × exp(−2.8799/0.07756) = 7.466e-17
1 × exp(−2.9310/0.07756) = 3.864e-17
The other 914 orderings add 2.22e-16.
Z = 1, so F = −kT ln Z = 0.0000 eV for the cell, or 0.00 meV/atom. The mean ΔE is 0.0000 eV, so S = ln Z + ⟨ΔE⟩/kT = 0.000 + 0.000 = 0.000 k for the cell, against ln 924 = 6.829 k for a random arrangement.

For F1 against temperature: the mean energy and the free energy of the arrangements (meV/atom above the lowest state, without vibrations), their entropy and heat capacity (k per atom), the lowest ordering's share, and the Warren–Cowley parameters of nearest shared sites (Se-Pb), which are negative where unlike neighbours are commoner than by chance. Where the atoms' sizes differ much, that shell can miss the longer bonds, and since the parameters are normalised by the overall composition they can then pass their usual bounds. An ordering's symmetry copies count as arrangements here. A random arrangement's entropy is 0.155 k per atom.
100 K: E +0.6, F +0.6, S 0.000, C 0.000, lowest 100%, α -1.00
200 K: E +0.6, F +0.6, S 0.000, C 0.000, lowest 100%, α -1.00
300 K: E +0.6, F +0.6, S 0.000, C 0.000, lowest 100%, α -1.00
450 K: E +0.6, F +0.6, S 0.000, C 0.000, lowest 100%, α -1.00
600 K: E +0.6, F +0.6, S 0.000, C 0.000, lowest 100%, α -1.00
750 K: E +0.6, F +0.6, S 0.000, C 0.000, lowest 100%, α -1.00
900 K: E +0.6, F +0.6, S 0.000, C 0.000, lowest 100%, α -1.00
1050 K: E +0.6, F +0.6, S 0.000, C 0.000, lowest 100%, α -1.00
1200 K: E +0.6, F +0.6, S 0.000, C 0.000, lowest 100%, α -1.00
1500 K: E +0.6, F +0.6, S 0.000, C 0.000, lowest 100%, α -1.00
1800 K: E +0.6, F +0.6, S 0.000, C 0.000, lowest 100%, α -1.00

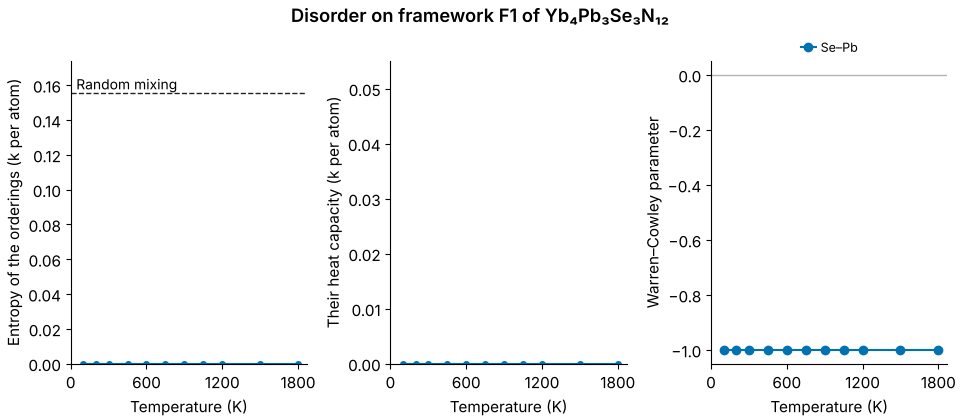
The orderings of framework F1 in equilibrium, without vibrations. Their entropy is 0.000 k per atom at 300 K and 0.000 at 900 K, against 0.155 for random mixing. A negative Warren–Cowley parameter means that unlike neighbours are commoner than by chance.

The lowest ordering of F1:
P1; a 6.076, b 6.079, c 26.391, α 84.1, β 88.1, γ 77.2
Yb 0.803 0.090 0.145
Yb 0.817 0.679 0.904
Yb 0.301 0.104 0.097
Yb 0.325 0.709 0.854
Yb 0.306 0.587 0.145
Yb 0.330 0.192 0.903
Yb 0.814 0.618 0.095
Yb 0.827 0.205 0.855
Pb 0.550 0.409 0.006
Pb 0.076 0.500 0.766
Pb 0.554 0.797 0.234
Pb 0.081 0.888 0.993
Pb 0.584 0.994 0.765
Pb 0.046 0.303 0.234
Se 0.531 0.281 0.231
Se 0.584 0.919 0.000
Se 0.099 0.015 0.769
Se 0.072 0.824 0.232
Se 0.047 0.378 0.000
Se 0.558 0.473 0.768
N 0.882 0.867 0.551
N 0.865 0.002 0.363
N 0.072 0.460 0.857
N 0.555 0.360 0.097
N 0.714 0.839 0.543
N 0.845 0.378 0.636
N 0.289 0.720 0.641
N 0.804 0.502 0.450
N 0.076 0.936 0.903
N 0.559 0.836 0.143
N 0.703 0.955 0.358
N 0.769 0.333 0.457
N 0.380 0.369 0.550
N 0.366 0.502 0.362
N 0.580 0.953 0.857
N 0.058 0.858 0.101
N 0.214 0.338 0.542
N 0.341 0.883 0.638
N 0.790 0.217 0.641
N 0.301 0.996 0.450
N 0.573 0.438 0.898
N 0.051 0.343 0.143
N 0.203 0.455 0.359
N 0.270 0.825 0.459
Yb has 4 N at 2.22–2.45 Å; Pb has 1 or 2 N at 2.38–2.84 Å; N–N contacts of 1.10 Å.
Volume 21.49 Å³/atom. Energy +0.6 meV/atom.

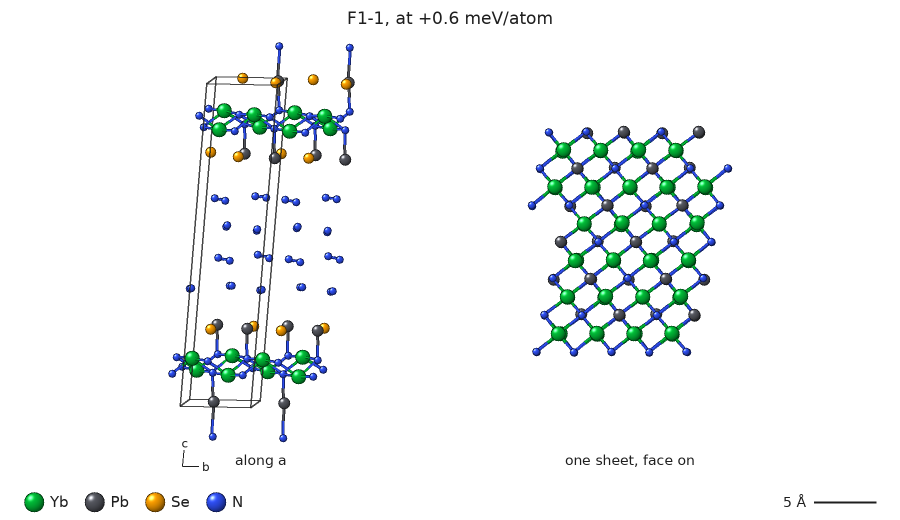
F1-1, at +0.6 meV/atom, seen along a (left) and as one sheet, face on (right), with its conventional cell outlined.

The special quasirandom structure of F1, relaxed:
P1; a 6.073, b 6.077, c 27.268, α 85.1, β 85.5, γ 79.9
Yb 0.806 0.297 0.865
Yb 0.411 0.094 0.093
Yb 0.780 0.801 0.914
Yb 0.362 0.565 0.144
Yb 0.286 0.820 0.861
Yb 0.879 0.543 0.093
Yb 0.272 0.294 0.913
Yb 0.902 0.035 0.141
Pb 0.568 0.613 0.740
Pb 0.057 0.590 0.781
Pb 0.199 0.816 0.010
Pb 0.123 0.259 0.226
Pb 0.567 0.099 0.781
Pb 0.607 0.336 0.258
Se 0.651 0.395 0.958
Se 0.601 0.789 0.211
Se 0.135 0.316 0.017
Se 0.093 0.772 0.227
Se 0.065 0.096 0.776
Se 0.695 0.872 0.018
N 0.125 0.649 0.457
N 0.057 0.589 0.633
N 0.631 0.802 0.142
N 0.518 0.563 0.901
N 0.166 0.818 0.451
N 0.607 0.826 0.345
N 0.207 0.279 0.373
N 0.526 0.687 0.542
N 0.151 0.810 0.096
N 0.040 0.560 0.867
N 0.123 0.746 0.632
N 0.702 0.706 0.543
N 0.633 0.154 0.455
N 0.607 0.069 0.631
N 0.133 0.299 0.141
N 0.044 0.035 0.903
N 0.633 0.335 0.449
N 0.045 0.242 0.363
N 0.755 0.781 0.367
N 0.022 0.189 0.542
N 0.638 0.312 0.115
N 0.543 0.061 0.867
N 0.560 0.252 0.630
N 0.199 0.204 0.544
Yb has 4 N at 2.12–2.53 Å; Pb has 0 or 1 N at 2.30–2.34 Å; Se has 0 or 1 N at 1.88–1.93 Å; N–N contacts of 1.10 Å.
Volume 22.39 Å³/atom. Energy +123.6 meV/atom.

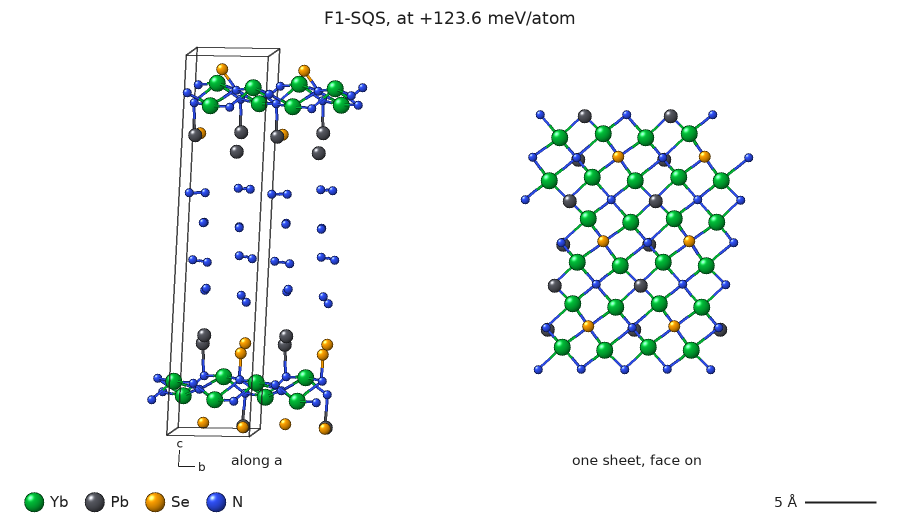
F1-SQS, at +123.6 meV/atom, seen along a (left) and as one sheet, face on (right), with its conventional cell outlined.

## Competing phases

63 phases of these elements were relaxed in the same potential. They are known or predicted structures, some with an element swapped. The lowest mixture of them with the composition Yb4Pb3Se3N12, by shares of the atoms, with formation energies in eV per atom:
0.2727 of YbSe (Fm-3m), -2.2436
0.1364 of Pb (Fm-3m), 0.0000
0.5000 of N2 (Pa-3), 0.0000
The mixture's formation energy is -0.7648 and that of the lowest state of Yb4Pb3Se3N12 is -0.6237 eV per atom, so the crystal lies 141.1 meV/atom above the mixture at 0 K, without zero-point energy. A competing phase that the list lacks would raise that height.

Other phases, with the space group that each started in, its formation energy in eV per atom and its height in meV per atom above that mixture's plane:
N2 (P42/mnm) 0.000, 0
N2 (R-3c) 0.002, +2
Pb (P63/mmc) 0.005, +5
Pb (P63/mmc) 0.009, +9
YbPbSe2 (P4/mmm) -1.374, +28
PbSe (Fm-3m) -0.516, +46
Yb3Se4 (Pnma) -2.026, +58
PbSe (Cmcm) -0.497, +64
Yb2Pb17Se20 (C2/m) -0.680, +69
Yb3Se4 (C2/m) -2.013, +71
Yb3Se4 (I-43d) -1.996, +87
Yb2PbSe4 (Pnma) -1.504, +99
Yb2Se3 (Fddd) -1.899, +121
Yb3Se4 (C2/m) -1.944, +140
Yb2Se3 (Pnma) -1.875, +144
Yb2PbSe4 (I-42d) -1.438, +165
Yb2Se3 (I-42d) -1.833, +187
YbSe2 (P4/nmm) -1.586, +285
YbSe2 (P-4b2) -1.583, +287
YbSe2 (P4/nmm) -1.581, +289
Yb2Se3 (P21/m) -1.674, +345
PbSe2 (I4/mcm) -0.332, +416
YbPb3 (Pm-3m) -0.370, +471
YbPb3 (P4/mmm) -0.370, +471
YbPb3 (I4/mmm) -0.282, +559
Yb3Pb8 (P-1) -0.281, +636
YbPb2 (I41/amd) -0.427, +694
YbPb2 (Cmcm) -0.389, +732
Yb3Pb5 (Cmcm) -0.464, +797
Yb3Pb5 (P-62m) -0.410, +851
Yb2Pb3 (P4/mbm) -0.447, +899
Yb8Pb11 (Imm2) -0.432, +985
Yb3PbN (Pm-3m) -0.996, +1022
Yb5Pb3Se (P63/mcm) -0.916, +1078
YbPb (P4/mmm) -0.587, +1095
Se (P3221) 0.000, +1123
Se (P3121) 0.000, +1123
YbPb (Cmcm) -0.552, +1130
Se (P21/c) 0.020, +1143
Yb11Pb10 (I4/mmm) -0.554, +1208
Yb5Pb4 (Pnma) -0.588, +1280
Yb6Pb5 (Ibam) -0.529, +1306
Yb4Pb3 (I-43d) -0.516, +1406
Yb5Pb3 (P63/mcm) -0.565, +1537
Yb5Pb3 (I4/mcm) -0.563, +1539
Yb2Pb (Pnma) -0.567, +1675
Yb2Pb (P63/mmc) -0.567, +1675
Yb3Pb (Pm-3m) -0.380, +2142
Yb (P63/mmc) 0.000, +3364
Yb (Fm-3m) 0.007, +3371
Yb (Im-3m) 0.010, +3374

## The polymorphs against temperature

A polymorph is one ordered structure, or one framework with all its orderings, and states of nearly the same structure count as one. Its free energy is its static energy, with the free energy of its own orderings if it has any, plus harmonic vibrations, which for a framework are interpolated between those of up to three orderings. The symmetry copies of a framework's lowest ordering don't count as entropy in it, though some may remain where its symmetry wasn't found. Polymorphs don't mix: at each temperature the crystal takes the one of lowest free energy. The harmonic estimate flatters floppy frameworks, above all when hot, and knows nothing of melting. Orderings are worked out for only a few frameworks at most, so any other polymorph has no entropy of mixing, and its free energy is an upper bound.

Would Yb4Pb3Se3N12 split into other compounds? At each temperature in K, its lowest polymorph, that polymorph's free energy in meV per atom above the products', so that it splits where this is positive, and the reaction:

The products are the lowest mixture of the competing phases at each temperature, as ordered harmonic solids or ideal gases at 1 bar. There are no liquids, so a temperature at which a gas appears is rough. They form no solid solutions, which flatters a hot crystal. Nothing here says how fast it would split. N2 had over 1% of imaginary modes in a small supercell, which were counted as real, so the products' free energy is rough.

